# Growing a film: the amorphous limit and substrates: NaInAgHgO2, polymorph F1

The nominal charges in NaInAgHgO2 are Na +1, In +1, Ag +1, Hg +1 and O -2.

Five copies of S1, of 108 atoms each, were melted in the learned potential at 4000 K, which is superheated and no melting point, and held there for 8 ps. Each liquid was relaxed as it stood, and also cooled from 3000 to 800 K at 68.8 K/ps and then relaxed.

To melt it, the crystal was expanded and heated in steps. The slowest element's mean square displacement in each step, as the median of the five, and then in each held liquid over its second half:
```
1200 K  0.27 Å²
1600 K  0.36 Å²
2000 K  0.58 Å²
2500 K  0.89 Å²
3200 K  3.42 Å²
4000 K  20.18 Å²
in the liquids: 26.7 25.1 26.3 22.6 23.6 Å²
```

Energies in meV/atom at 0 K. Strongest Bragg peak (S1 has 1.00; above 0.5 not counted as a glass). Share of the nominal anions bonded to another one.
```
melt  quench   E - E(S1)  V/V(S1)  Bragg peak  paired anions
   1  at once     +324.5     1.16        0.07           0.00
   2  at once     +356.2     1.17        0.09           0.00
   3  at once     +355.1     1.13        0.11           0.00  not fully relaxed
   4  at once     +328.0     1.15        0.09           0.00
   5  at once     +332.9     1.16        0.09           0.06
   1  cooled      +225.0     1.13        0.09           0.00
   2  cooled      +202.1     1.12        0.09           0.00
   3  cooled      +230.0     1.11        0.09           0.00
   4  cooled      +205.1     1.10        0.14           0.00
   5  cooled      +204.7     1.09        0.07           0.00
at once: 5 glasses, lowest +324.5, mean +339.3, standard deviation 15.2
cooled: 5 glasses, lowest +202.1, mean +213.4, standard deviation 13.1
```

The samples are small and were cooled in picoseconds, so a real amorphous film would lie lower, and the limit is an upper bound. The standard deviation is between melts, and leaves out the error of the potential. Only lattices were compared, with nothing calculated of the interface or of reactions at it. Matches in large cells often arise by chance.

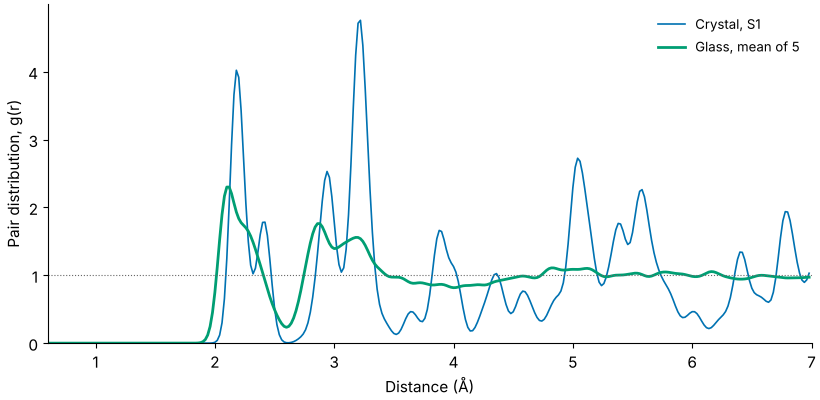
The pair distribution of all atoms in S1 and in the cooled glasses, broadened by 0.05 Å.

Each close polymorph's matches follow. Planes are indexed in the conventional cell on the first line, and a positive strain stretches the film.

```
F1: Cm, a b c 16.793 3.232 21.442, angles 90.0 106.9 90.0, from DFT, at this ordering's positions with shared sites taken as one
substrate  face        film plane  cells, film:substrate  area (Å²)  film's strains (%)
ZnO        (0 0 0 1)   (0 0 1)                       1:3       27.1  -0.03 -0.03
substrates that match: 1 of 29
```

```
S169: P1, a b c 3.227 5.587 41.184, angles 91.0 92.1 90.0, from DFT
substrate  face        film plane  cells, film:substrate  area (Å²)  film's strains (%)
ZnO        (0 0 0 1)   (0 0 1)                       1:2       18.1  +0.18 +0.10
CaF2       (1 1 1)     (0 0 1)                       2:3       38.1  +2.77 +2.70
substrates that match: 2 of 29
```

```
S179: Pm, a b c 5.586 3.228 20.685, angles 90.0 90.1 90.0, from DFT
substrate  face        film plane  cells, film:substrate  area (Å²)  film's strains (%)
ZnO        (0 0 0 1)   (0 0 1)                       1:2       18.1  +0.17 +0.09
CaF2       (1 1 1)     (0 0 1)                       2:3       38.1  +2.77 +2.69
substrates that match: 2 of 29
```

```
S175: Pm, a b c 5.588 3.228 20.772, angles 90.0 95.2 90.0, from DFT
substrate  face        film plane  cells, film:substrate  area (Å²)  film's strains (%)
ZnO        (0 0 0 1)   (0 0 1)                       1:2       18.1  +0.14 +0.09
CaF2       (1 1 1)     (0 0 1)                       2:3       38.1  +2.73 +2.69
substrates that match: 2 of 29
```

```
S117: Cm, a b c 41.459 3.224 5.579, angles 90.0 92.6 90.0, from DFT
substrate  face        film plane  cells, film:substrate  area (Å²)  film's strains (%)
ZnO        (0 0 0 1)   (1 0 0)                       1:2       18.1  +0.31 +0.23
CaF2       (1 1 1)     (1 0 0)                       2:3       38.1  +2.91 +2.82
substrates that match: 2 of 29
```

```
S174: Pm, a b c 5.582 3.220 20.807, angles 90.0 95.2 90.0, from DFT
substrate  face        film plane  cells, film:substrate  area (Å²)  film's strains (%)
ZnO        (0 0 0 1)   (0 0 1)                       1:2       18.1  +0.32 +0.25
CaF2       (1 1 1)     (0 0 1)                       2:3       38.1  +2.92 +2.85
substrates that match: 2 of 29
```

```
S166: Pm, a b c 5.583 3.219 20.722, angles 90.0 90.0 90.0, from DFT
substrate  face        film plane  cells, film:substrate  area (Å²)  film's strains (%)
ZnO        (0 0 0 1)   (0 0 1)                       1:2       18.1  +0.36 +0.24
CaF2       (1 1 1)     (0 0 1)                       2:3       38.1  +2.96 +2.84
substrates that match: 2 of 29
```

```
S153: P1, a b c 5.577 5.583 20.788, angles 84.8 87.3 60.0, from DFT
substrate  face        film plane  cells, film:substrate  area (Å²)  film's strains (%)
ZnO        (0 0 0 1)   (0 0 1)                       1:3       27.1  +0.34 +0.19
Pt         (1 1 1)     (0 0 1)                       1:4       26.7  -0.38 -0.53
SrTiO3     (1 1 1)     (0 0 1)                       1:1       26.3  -1.18 -1.33
KTaO3      (1 1 1)     (0 0 1)                       1:1       27.5  +0.98 +0.82
MgAl2O4    (1 1 1)     (0 0 1)                       1:1       28.2  +2.25 +2.09
substrates that match: 5 of 29
```

Those substrates' conventional cells, in Å, as relaxed in r²SCAN+rVV10:
```
ZnO      P6_3mc    3.231 3.231 5.201
CaF2     Fm-3m     5.413 5.413 5.413
Pt       Fm-3m     3.929 3.929 3.929
SrTiO3   Pm-3m     3.897 3.897 3.897
KTaO3    Pm-3m     3.982 3.982 3.982
MgAl2O4  Fd-3m     8.064 8.064 8.064
```
